# Surface energies, cleavage and equilibrium shape: GdMnSbO5, polymorph S2

The nominal charges in GdMnSbO5 are Gd +3, Mn +2, Sb +5 and O -2.

## Set-up

The slabs are cut from polymorph S2, as DFT relaxed it. Some spins start up and the others down, as in the crystal's lowest order. No other order or filling of the orbitals was tried in the slabs. U is 1.8 eV on Mn and 4.7 eV on Gd, as calculated for this crystal. The crystal's cell and atoms were relaxed without U, and are kept. Miller indices refer to the conventional Pna2_1 cell with a = 7.253, b = 5.268 and c = 10.158 Å, α = 90.0°, β = 90.0° and γ = 90.0°.

A face's energy γ is what it costs to make a unit of its area, found from a slab with two faces: γ = (E_slab − N e_crystal)/2A, where the slab has N atoms and A is the area of one side. It sets which faces a crystal shows, where it cleaves, and how much small particles or thin films pay for their surface.

The many faces and cuts are ranked first in PET-OMat, an open machine-learned potential trained on PBE and PBE+U, with the D3 dispersion correction added. D3 alone treats Mn as Cu. The faces tried are the lattice's densest planes and those whose planes of atoms lie furthest apart. Each is cut between every two planes of atoms, through a plane whose atoms can be shared between the two sides, and along the path that breaks the weakest bonds, which needn't be flat. Every slab has the crystal's own composition. The lowest cuts are relaxed with their middle held, first in their own symmetry and then after a random shake of 0.1 Å.

## The ranking in PET-OMat

| Face | Spacing of lattice planes (Å) | Widest empty space between planes of atoms (Å) | Faces of its kind, with their opposites |
| --- | --- | --- | --- |
| (001) | 10.16 | 1.38 | 2 |
| (100) | 7.25 | 0.41 | 2 |
| (101) | 5.90 | 0.62 | 4 |
| (010) | 5.27 | 0.49 | 2 |
| (011) | 4.68 | 0.97 | 4 |
| (110) | 4.26 | 0.53 | 4 |
| (102) | 4.16 | 0.46 | 4 |
| (111) | 3.93 | 0.31 | 8 |
| (012) | 3.66 | 0.38 | 4 |
| (201) | 3.42 | 0.63 | 4 |

For the cuts that were relaxed the program returned the following, with energies in J/m². Each relaxation has at most 90 steps, and a shake is kept only if it gains over 0.02 J/m² and 4%. A result is rejected if an atom moves over 3 Å, atoms come too close, the slab swells by 2.4 Å or its surface energy falls below −0.03 J/m², which may also drop a real reconstruction. Broken bonds are counted for one surface cell, whose area is given. A bond's cutoff is put in the widest gap among that pair's distances in the crystal, between 1.15 and 1.4 times the shortest, which gives 2.79 Å for Gd–O, 2.65 Å for Mn–O and 2.50 Å for Sb–O.

| Face | Atoms | Area (Å²) | Like sides | Broken bonds | Largest move (Å) | As cut | Relaxed | Shaken |
| --- | --- | --- | --- | --- | --- | --- | --- | --- |
| (201) | 96 | 113.6 | no | 4 Sb–O, 8 Mn–O, 10 Gd–O | 0.57 | 1.805 | 1.419 | 1.419 |
| (110) | 192 | 182.1 | no | 14 Gd–O, 16 Mn–O, 8 Sb–O | 0.83 | 2.099 | 1.420 | 1.420 |
| (110) | 96 | 91.1 | no | 7 Gd–O, 8 Mn–O, 4 Sb–O | 0.83 | 2.099 | 1.420 | 1.420 |
| (101) | 128 | 131.5 | no | 6 Sb–O, 11 Gd–O, 7 Mn–O | 0.81 | 2.105 | 1.422 | 1.422 |
| (100) | 64 | 53.5 | yes | 6 Gd–O, 2 Sb–O, 2 Mn–O | 0.44 | 1.948 | 1.438 | 1.438 |
| (111) | 96 | 98.7 | no | 7 Mn–O, 5 Sb–O, 6 Gd–O | 1.23 | 2.027 | 1.440 | 1.440 |
| (101) | 128 | 131.5 | no | 6 Sb–O, 11 Gd–O, 7 Mn–O | 0.81 | 2.130 | 1.462 | 1.462 |
| (011) | 64 | 83.0 | no | 6 Sb–O, 4 Gd–O, 6 Mn–O | 0.83 | 2.197 | 1.466 | 1.466 |
| (110) | 96 | 91.1 | yes | 8 Gd–O, 8 Mn–O, 2 Sb–O | 1.10 | 2.204 | 1.468 | 1.468 |
| (110) | 96 | 91.1 | yes | 10 Gd–O, 4 Mn–O, 4 Sb–O | 1.52 | 2.416 | 1.469 | 1.469 |
| (111) | 192 | 197.5 | no | 13 Mn–O, 12 Gd–O, 11 Sb–O | 1.49 | 2.034 | 1.470 | 1.470 |
| (101) | 64 | 65.8 | no | 5 Gd–O, 4 Mn–O, 3 Sb–O | 0.73 | 2.094 | 1.474 | 1.474 |
| (102) | 96 | 93.3 | no | 8 Gd–O, 6 Mn–O, 6 Sb–O | 1.43 | 2.378 | 1.475 | 1.475 |
| (101) | 64 | 65.8 | no | 3 Sb–O, 6 Gd–O, 3 Mn–O | 0.78 | 2.163 | 1.480 | 1.480 |
| (111) | 96 | 98.7 | no | 8 Gd–O, 6 Mn–O, 6 Sb–O | 0.99 | 2.028 | 1.482 | 1.482 |
| (100) | 64 | 53.5 | no | 3 Sb–O, 3 Mn–O, 5 Gd–O | 1.12 | 2.122 | 1.484 | 1.484 |
| (111) | 96 | 98.7 | no | 3 Sb–O, 7 Mn–O, 9 Gd–O | 1.20 | 2.071 | 1.506 | 1.506 |
| (110) | 96 | 91.1 | no | 7 Gd–O, 5 Sb–O, 7 Mn–O | 0.76 | 2.090 | 1.510 | 1.510 |
| (001) | 128 | 76.4 | no | 8 Gd–O, 6 Mn–O, 2 Sb–O | 0.75 | 2.069 | 1.516 | 1.516 |
| (101) | 64 | 65.8 | no | 4 Mn–O, 7 Gd–O, 2 Sb–O | 0.76 | 2.203 | 1.517 | 1.517 |
| (111) | 96 | 98.7 | no | 6 Mn–O, 6 Gd–O, 6 Sb–O | 1.09 | 2.041 | 1.526 | 1.526 |
| (110) | 192 | 182.1 | no | 14 Gd–O, 11 Sb–O, 13 Mn–O | 1.17 | 2.179 | 1.540 | 1.540 |
| (102) | 96 | 93.3 | no | 6 Mn–O, 13 Gd–O, 2 Sb–O | 0.92 | 2.243 | 1.552 | 1.552 |
| (001) | 128 | 76.4 | no | 8 Gd–O, 6 Mn–O, 2 Sb–O | 0.50 | 2.067 | 1.570 | 1.570 |
| (102) | 192 | 186.6 | no | 15 Gd–O, 13 Mn–O, 12 Sb–O | 1.35 | 2.481 | 1.571 | 1.571 |
| (100) | 64 | 53.5 | yes | 2 Sb–O, 6 Mn–O, 4 Gd–O | 1.38 | 2.218 | 1.589 | 1.589 |
| (010) | 64 | 73.7 | yes | 4 Sb–O, 4 Mn–O, 6 Gd–O | 1.07 | 2.321 | 1.605 | 1.605 |
| (010) | 128 | 147.3 | no | 11 Gd–O, 10 Mn–O, 7 Sb–O | 2.24 | 2.305 | 1.609 | 1.609 |
| (201) | 192 | 227.3 | no | 10 Sb–O, 18 Mn–O, 20 Gd–O | 1.33 | 2.110 | 1.618 | 1.618 |
| (102) | 96 | 93.3 | no | 8 Mn–O, 6 Sb–O, 6 Gd–O | 1.72 | 2.277 | 1.634 | 1.634 |
| (110) | 96 | 91.1 | no | 6 Gd–O, 6 Mn–O, 6 Sb–O | 1.21 | 2.582 | 1.651 | 1.651 |
| (001) | 64 | 38.2 | no | 6 Gd–O, 2 Mn–O | 0.42 | 2.122 | 1.657 | 1.657 |
| (011) | 64 | 83.0 | no | 10 Mn–O, 8 Gd–O | 0.38 | 2.101 | 1.658 | 1.658 |
| (201) | 192 | 227.3 | no | 20 Gd–O, 18 Mn–O, 10 Sb–O | 0.77 | 2.106 | 1.662 | 1.631 |
| (201) | 96 | 113.6 | no | 10 Gd–O, 9 Mn–O, 5 Sb–O | 0.77 | 2.106 | 1.662 | 1.662 |
| (012) | 192 | 212.3 | no | 18 Mn–O, 8 Sb–O, 16 Gd–O | 1.04 | 2.268 | 1.663 | 1.663 |
| (012) | 96 | 106.1 | no | 9 Mn–O, 4 Sb–O, 8 Gd–O | 1.05 | 2.268 | 1.663 | 1.663 |
| (012) | 96 | 106.1 | no | 2 Sb–O, 11 Gd–O, 9 Mn–O | 1.29 | 2.283 | 1.667 | 1.667 |
| (100) | 64 | 53.5 | no | 6 Gd–O, 3 Mn–O, 2 Sb–O | 1.21 | 2.240 | 1.668 | 1.668 |
| (102) | 192 | 186.6 | no | 15 Gd–O, 13 Mn–O, 12 Sb–O | 0.89 | 2.485 | 1.672 | 1.672 |
| (010) | 64 | 73.7 | no | 5 Gd–O, 6 Mn–O, 3 Sb–O | 2.24 | 2.294 | 1.674 | 1.674 |
| (201) | 96 | 113.6 | no | 4 Sb–O, 12 Gd–O, 6 Mn–O | 0.64 | 2.251 | 1.703 | 1.703 |
| (111) | 96 | 98.7 | no | 2 Sb–O, 9 Mn–O, 11 Gd–O | 0.91 | 2.401 | 1.722 | 1.722 |
| (102) | 96 | 93.3 | no | 6 Mn–O, 13 Gd–O, 2 Sb–O | 0.83 | 2.366 | 1.740 | 1.740 |
| (010) | 64 | 73.7 | no | 5 Sb–O, 4 Gd–O, 5 Mn–O | 0.91 | 2.524 | 1.794 | 1.794 |
| (100) | 64 | 53.5 | yes | 4 Mn–O, 4 Gd–O, 4 Sb–O | 0.91 | 2.680 | 1.799 | 1.799 |
| (011) | 128 | 166.0 | no | 2 Sb–O, 22 Mn–O, 12 Gd–O | 1.21 | 2.263 | 1.800 | 1.800 |
| (011) | 64 | 83.0 | no | 1 Sb–O, 11 Mn–O, 6 Gd–O | 1.21 | 2.263 | 1.800 | 1.800 |
| (010) | 64 | 73.7 | yes | 10 Mn–O, 8 Gd–O | 1.51 | 3.001 | 1.817 | 1.817 |
| (010) | 64 | 73.7 | yes | 10 Mn–O, 8 Gd–O | 1.22 | 2.810 | 1.837 | 1.837 |
| (010) | 64 | 73.7 | yes | 6 Sb–O, 6 Mn–O, 6 Gd–O | 1.31 | 2.871 | 2.042 | 2.042 |
| (012) | 96 | 106.1 | no | 14 Gd–O, 12 Mn–O | 0.90 | 2.913 | 2.135 | 2.135 |
| (011) | 64 | 83.0 | no | 10 Mn–O, 8 Gd–O | 0.71 | 2.713 | 2.175 | 2.175 |

A face's best cut is its lowest, though a tie within 5% goes to one with like sides, and then to the one with fewest atoms. The whole ranking took 9 minutes on a machine with 16 CPU cores.

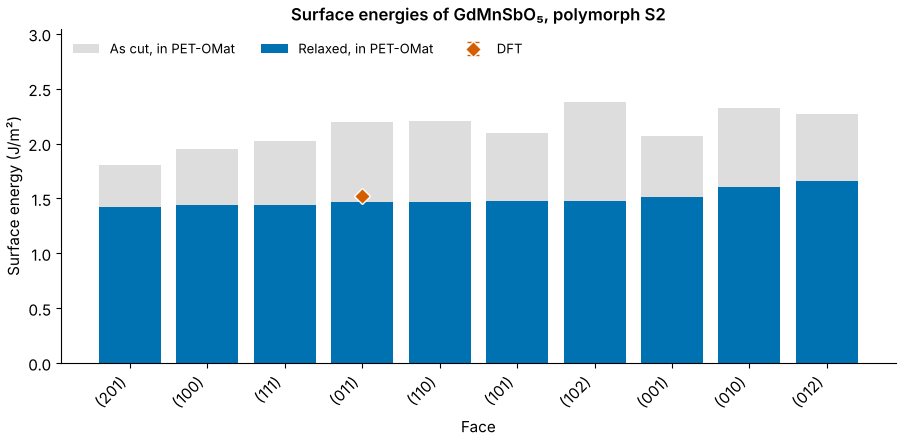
The energy of each face's best cut, before and after relaxing in PET-OMat, and in DFT for the faces that were run there, with their numerical errors where those are larger than the markers.

## The equilibrium shape

By Wulff's construction, the shape of least surface energy for its volume has each face at a distance from the centre in proportion to its γ. A face whose plane lies outside the others' doesn't appear. Where a slab's sides differ, both get their mean energy.

| Face | γ (J/m²) | Share of the area |
| --- | --- | --- |
| (201) | 1.419 | 13% |
| (100) | 1.438 | 4% |
| (111) | 1.440 | 31% |
| (011) | 1.466 | 15% |
| (110) | 1.468 | 8% |
| (101) | 1.474 | 4% |
| (102) | 1.475 | 15% |
| (001) | 1.516 | 9% |
| (010) | 1.605 | 1% |
| (012) | 1.663 | 1% |

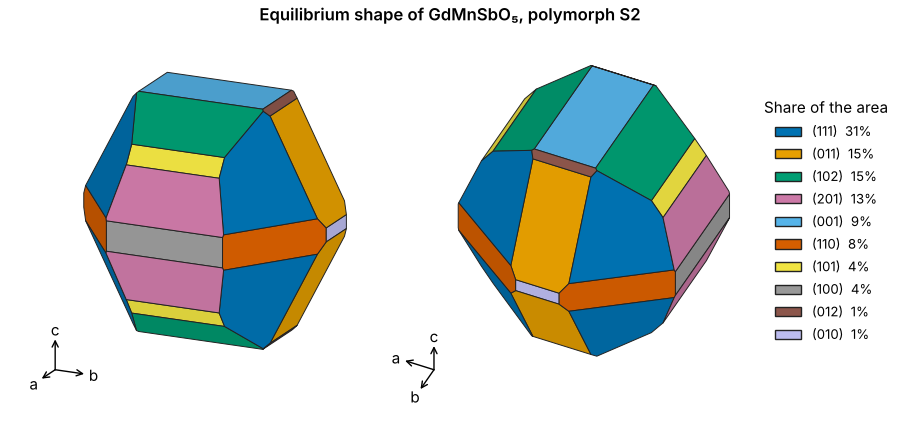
The equilibrium shape by Wulff's construction from PET-OMat's surface energies, seen from two directions. Faces that symmetry makes equal share a colour with their opposites, and the arrows are the cell's edges.

The mean over the area is Σ share × γ = 1.461 J/m², and the faces' spread about it is 2% of that. With the distances in units of γ, the shape has an area of 30.96 and a volume of 15.07, so its shape factor A/V^(2/3) is 5.07, against (36π)^(1/3) = 4.84 for a sphere. The crystal has 12.13 Å³ an atom, so a particle whose volume is that of a cube of side L has a surface energy per atom of 91.17 meV/Å² × 5.07 × 12.13 Å³/L, which is 112 meV for 5 nm, 28 meV for 20 nm and 6 meV for 100 nm.

## Slabs in DFT

The face (011) is calculated in r²SCAN+rVV10+U, in VASP with a 600 eV cutoff. Each run starts from PET-OMat's slab. After each DFT point, the next geometry is the least of PET-OMat's energy with its slope corrected to DFT's forces, within 0.2 Å.

### The (011) face

The slab has 64 atoms in 2 repeats of the crystal, and as cut is 9.3 Å thick between its outermost atoms, with 15.4 Å of vacuum. Its surface cell is 7.253 by 11.443 Å at 90.0°, with an area of 82.99 Å², and its k-mesh is 3×2×1. The cut breaks 6 Sb–O bonds, 4 Gd–O bonds and 6 Mn–O bonds in each surface cell. For speed the projectors are applied in real space, here and in the crystal's run. Its two sides differ, so a dipole correction is applied, and the energy is the mean of the two. The 22 atoms nearest the middle are held.

The crystal itself is calculated first, in a cell with the same surface vectors and a 3×2×4 mesh, so that errors of the mesh cancel. VASP printed:

```
  FREE ENERGIE OF THE ION-ELECTRON SYSTEM (eV)
  ---------------------------------------------------
  free  energy   TOTEN  =      -517.13988308 eV

  energy  without entropy=     -517.13988308  energy(sigma->0) =     -517.13988308

 POSITION                                       TOTAL-FORCE (eV/Angst)
 -----------------------------------------------------------------------------------
      3.54932      8.60648      0.48342         0.022261     -0.016806      0.009005
      0.07695      2.88519      0.48342        -0.022261     -0.016806      0.009005
      7.17559      7.01606      3.54972         0.022261     -0.002319     -0.018925
      3.70322      1.29476      3.54972        -0.022261     -0.002319     -0.018925
      2.32064      7.97035      3.14291        -0.013070     -0.000104      0.001184
      1.30563      2.24906      3.14291         0.013070     -0.000104      0.001184
      5.94690      8.82361      1.49783        -0.013070      0.000908     -0.000767
      4.93190      3.10232      1.49783         0.013070      0.000908     -0.000767
      2.82532      1.51915      0.76505         0.003752      0.048370      0.024162
      4.42722      6.45942      2.27085        -0.003752      0.047613      0.025622
      6.45159      0.73813      2.27085         0.003752      0.047613      0.025622
      0.80095      7.24044      0.76505        -0.003752      0.048370      0.024162
      7.16017      4.61717      2.52720        -0.026450     -0.029379      0.078544
      3.71863     -1.10412      2.52720         0.026450     -0.029379      0.078544
      3.53391      3.96308      3.78828        -0.026450      0.047282     -0.069258
      0.09236     -1.75821      3.78828         0.026450      0.047282     -0.069258
      4.81668      8.68069      4.19340         0.016320      0.010338     -0.009095
      6.06212      2.95940      4.19340        -0.016320      0.010338     -0.009095
      1.19042     10.09149      1.47340         0.016320     -0.001480      0.013690
      2.43585      4.37020      1.47340        -0.016320     -0.001480      0.013690
      6.65848     10.84073      0.60502        -0.033936     -0.103660      0.002739
      0.59406      5.10688      0.62923         0.033936     -0.057471     -0.086314
      3.03221     10.82817      0.62923        -0.033936     -0.057471     -0.086314
      4.22032      5.11944      0.60502         0.033936     -0.103660      0.002739
      0.49976      8.42519      2.31545        -0.006068      0.021511      0.032411
      6.75278      2.68792      2.34626         0.006068      0.038884     -0.001085
      4.12603      8.40921      2.34626        -0.006068      0.038884     -0.001085
      3.12651      2.70390      2.31545         0.006068      0.021511      0.032411
      5.57900      5.41340      3.99208         0.003931     -0.011723      0.018090
      1.67354     -0.10212      3.59536        -0.003931      0.008035     -0.020003
      1.95273      5.61917      3.59536         0.003931      0.008035     -0.020003
      5.29980     -0.30789      3.99208        -0.003931     -0.011723      0.018090
 -----------------------------------------------------------------------------------
    total drift:                               -0.000002     -0.011312     -0.005191
```

Its 32 atoms have −517.1399 eV, or −16.16062 eV each, and its largest force is 0.109 eV/Å. Those leftover forces are taken off the slab's, and the work that they do is added back to its energy, so that only the face moves the atoms.

The slab's point 1:

```
       N       E                     dE             d eps       ncg     rms          rms(c)
DAV:   1    -0.101853474009E+04   -0.10185E+04   -0.16075E-05  5184   0.941E-02    0.786E-01
DAV:   2    -0.101853467401E+04    0.66077E-04   -0.47680E-04  9464   0.376E-01    0.480E-01
DAV:   3    -0.101853490615E+04   -0.23214E-03   -0.54167E-04  9472   0.379E-01    0.311E-01
DAV:   4    -0.101853532920E+04   -0.42305E-03   -0.55931E-04 10048   0.152E-01    0.214E-01
DAV:   5    -0.101853574222E+04   -0.41302E-03   -0.17016E-04  7336   0.127E-01    0.147E-01
DAV:   6    -0.101853670180E+04   -0.95958E-03   -0.15259E-04  6560   0.101E-01    0.599E-02
DAV:   7    -0.101853703070E+04   -0.32890E-03   -0.61124E-05  6088   0.804E-02    0.437E-02
DAV:   8    -0.101853756126E+04   -0.53055E-03   -0.68900E-05  5968   0.596E-02    0.277E-02
DAV:   9    -0.101853797584E+04   -0.41458E-03   -0.47444E-05  5824   0.622E-02    0.186E-02
DAV:  10    -0.101853884001E+04   -0.86417E-03   -0.11839E-04  6200   0.616E-02    0.111E-02
DAV:  11    -0.101853966983E+04   -0.82982E-03   -0.26763E-04  7544   0.647E-02    0.217E-02
DAV:  12    -0.101853983422E+04   -0.16440E-03   -0.40508E-05  5672   0.665E-02    0.139E-02
DAV:  13    -0.101854017187E+04   -0.33765E-03   -0.94980E-05  5952   0.513E-02    0.960E-03
DAV:  14    -0.101854027047E+04   -0.98596E-04   -0.48969E-05  5768   0.567E-02    0.600E-03
DAV:  15    -0.101854032567E+04   -0.55206E-04   -0.29555E-05  5592   0.516E-02    0.399E-03
DAV:  16    -0.101854033998E+04   -0.14304E-04   -0.24085E-05  5480   0.483E-02
   1 F= -.10185403E+04 E0= -.10185390E+04  d E =-.264719E-02  mag=     3.9422

  FREE ENERGIE OF THE ION-ELECTRON SYSTEM (eV)
  ---------------------------------------------------
  free  energy   TOTEN  =     -1018.54033998 eV

  energy  without entropy=    -1018.53769279  energy(sigma->0) =    -1018.53901638

 dipolmoment           0.000000      0.000000      0.391039 electrons x Angstroem

 POSITION                                       TOTAL-FORCE (eV/Angst)
 -----------------------------------------------------------------------------------
      5.61960      8.80437      7.67549        -0.183535     -0.069860      0.265061
      5.25920      3.08308      7.67549         0.183535     -0.069860      0.265061
      4.01044      6.54242      8.54028        -0.002423      0.351180      0.167946
      6.86836      0.82113      8.54028         0.002423      0.351180      0.167946
      3.39652     10.30042      8.51961         0.165002     -0.278998      0.252793
      0.22975      4.57913      8.51961        -0.165002     -0.278998      0.252793
      2.26800      8.13248      9.72275         0.410670      0.019840      0.446523
      1.35827      2.41119      9.72275        -0.410670      0.019840      0.446523
      3.85022      1.33726      9.63647        -0.018127     -0.014043     -0.046230
      7.02858      7.05855      9.63647         0.018127     -0.014043     -0.046230
      3.57122      4.06850      9.73425        -0.052021     -0.002878     -0.183779
      0.05505      9.78979      9.73425         0.052021     -0.002878     -0.183779
      4.77577      8.81940     10.51696        -0.243879     -0.056086     -0.101238
      6.10303      3.09811     10.51696         0.243879     -0.056086     -0.101238
      3.54932      6.18072     11.37241         0.308799      0.137052     -0.409107
      0.07695      0.45942     11.37241        -0.308799      0.137052     -0.409107
      2.82532     10.53597     11.65404        -0.003084     -0.055592     -0.285280
      0.80095      4.81468     11.65404         0.003084     -0.055592     -0.285280
      1.19042      7.66573     12.36239         0.430167      0.006743     -1.325963
      2.43585      1.94444     12.36239        -0.430167      0.006743     -1.325963
      5.94690      6.39785     12.38682         0.127735      0.149000     -0.435343
      4.93190      0.67656     12.38682        -0.127735      0.149000     -0.435343
      4.42722      4.03366     13.15984         0.468505      0.276591     -0.582278
      6.45159      9.75495     13.15984        -0.468505      0.276591     -0.582278
      7.16017      2.19141     13.41619        -0.075811      0.458537     -1.668222
      3.71863      7.91270     13.41619         0.075811      0.458537     -1.668222
      2.32064      5.54459     14.03190         0.261273      0.079694     -0.448829
      1.30563     11.26588     14.03190        -0.261273      0.079694     -0.448829
      3.71848     10.30732     14.46847         0.004453      0.095516     -0.068289
      7.16033      4.58603     14.46847        -0.004453      0.095516     -0.068289
      3.48638      1.60490     14.73055        -0.003584     -0.033093     -0.130952
      0.13988      7.32619     14.73055         0.003584     -0.033093     -0.130952
      4.95041      6.21363     15.11534        -0.238981      0.051890     -0.115915
      5.92840      0.49234     15.11534         0.238981      0.051890     -0.115915
      3.88244      4.01200     16.21352        -0.060847      0.354489     -0.431237
      6.99636      9.73329     16.21352         0.060847      0.354489     -0.431237
      3.27149      7.82885     16.33242        -0.057677     -0.400534     -0.365251
      0.35478      2.10756     16.33242         0.057677     -0.400534     -0.365251
      1.55092      5.24777     16.70678         0.191969      0.360070     -0.250254
      2.07534     10.96906     16.70678        -0.191969      0.360070     -0.250254
      6.65848      8.41497     11.49402         0.489679      0.376327      0.270613
      4.22032      2.69368     11.49402        -0.489679      0.376327      0.270613
      0.59406      2.68112     11.51822         0.853505     -1.007906      2.118916
      3.03221      8.40241     11.51822        -0.853505     -1.007906      2.118916
      7.03344      5.88057     16.12012         0.333291     -0.182238     -0.024122
      3.84536      0.15928     16.12012        -0.333291     -0.182238     -0.024122
      0.31296      0.17176     16.24601         0.178863     -0.096908     -0.104108
      3.31331      5.89305     16.24601        -0.178863     -0.096908     -0.104108
      0.23203      8.45003      8.30174        -0.303300      0.026530      0.296151
      3.39423      2.72874      8.30174         0.303300      0.026530      0.296151
      6.88088      2.75329      8.70854        -0.209927     -0.023479      0.124058
      3.99792      8.47458      8.70854         0.209927     -0.023479      0.124058
      0.49976      5.99943     13.20444         1.119693      0.402213      1.191860
      3.12651      0.27813     13.20444        -1.119693      0.402213      1.191860
      6.75278      0.26215     13.23525         0.308050     -1.040945      1.187981
      4.12603      5.98344     13.23525        -0.308050     -1.040945      1.187981
      1.73483      0.00170      9.86676        -0.019877      0.028344      0.068310
      1.89144      5.72299      9.86676         0.019877      0.028344      0.068310
      5.41538     11.19359     10.03940        -0.016549      0.024304      0.138898
      5.46343      5.47230     10.03940         0.016549      0.024304      0.138898
      1.76209      9.05121     15.29724        -0.039006      0.104565      0.138245
      1.86418      3.32992     15.29724         0.039006      0.104565      0.138245
      5.37520      8.69235     14.96052         0.093437     -0.040325      0.309042
      5.50360      2.97106     14.96052        -0.093437     -0.040325      0.309042
 -----------------------------------------------------------------------------------
    total drift:                                0.000000     -0.041728     -0.024263

 magnetization (x)

# of ion       s       p       d       f       tot
--------------------------------------------------
    1        0.000   0.005   0.000   0.000   0.006
    2        0.000   0.005   0.000   0.000   0.006
    3        0.001   0.004  -0.000   0.000   0.005
    4        0.001   0.004  -0.000   0.000   0.005
    5       -0.000  -0.005   0.000   0.000  -0.005
    6       -0.000  -0.005   0.000   0.000  -0.005
    7       -0.001   0.026  -0.002   0.000   0.023
    8       -0.001   0.026  -0.002   0.000   0.023
    9        0.005   0.012   0.001   0.000   0.017
   10        0.005   0.012   0.001   0.000   0.017
   11        0.004   0.010   0.001   0.000   0.015
   12        0.004   0.010   0.001   0.000   0.015
   13        0.003   0.022   0.000   0.000   0.025
   14        0.003   0.022   0.000   0.000   0.025
   15       -0.005  -0.022  -0.001   0.000  -0.027
   16       -0.005  -0.022  -0.001   0.000  -0.027
   17       -0.007  -0.041  -0.001   0.000  -0.050
   18       -0.007  -0.041  -0.001   0.000  -0.050
   19        0.002   0.038   0.001   0.000   0.040
   20        0.002   0.038   0.001   0.000   0.040
   21        0.005   0.026   0.001   0.000   0.032
   22        0.005   0.026   0.001   0.000   0.032
   23        0.006   0.030   0.002   0.000   0.037
   24        0.006   0.030   0.002   0.000   0.037
   25        0.001   0.077  -0.001   0.000   0.077
   26        0.001   0.077  -0.001   0.000   0.077
   27       -0.005  -0.029  -0.000   0.000  -0.034
   28       -0.005  -0.029  -0.000   0.000  -0.034
   29        0.006   0.039   0.001   0.000   0.046
   30        0.006   0.039   0.001   0.000   0.046
   31        0.005   0.039   0.002   0.000   0.045
   32        0.005   0.039   0.002   0.000   0.045
   33        0.004   0.041  -0.001   0.000   0.044
   34        0.004   0.041  -0.001   0.000   0.044
   35        0.000   0.029  -0.001   0.000   0.027
   36        0.000   0.029  -0.001   0.000   0.027
   37       -0.002   0.011  -0.002   0.000   0.008
   38       -0.002   0.011  -0.002   0.000   0.008
   39        0.001   0.004   0.001   0.000   0.006
   40        0.001   0.004   0.001   0.000   0.006
   41        0.020   0.019   4.407   0.000   4.446
   42        0.020   0.019   4.407   0.000   4.446
   43       -0.018  -0.021  -3.814  -0.000  -3.853
   44       -0.018  -0.021  -3.814  -0.000  -3.853
   45        0.031   0.034   4.265   0.001   4.330
   46        0.031   0.034   4.265   0.001   4.330
   47       -0.032  -0.021  -3.633   0.000  -3.686
   48       -0.032  -0.021  -3.633   0.000  -3.686
   49        0.002   0.008   0.001   0.000   0.012
   50        0.002   0.008   0.001   0.000   0.012
   51        0.001   0.003  -0.001  -0.000   0.004
   52        0.001   0.003  -0.001  -0.000   0.004
   53        0.002  -0.003  -0.001   0.001  -0.001
   54        0.002  -0.003  -0.001   0.001  -0.001
   55        0.003   0.002   0.002   0.000   0.007
   56        0.003   0.002   0.002   0.000   0.007
   57       -0.032  -0.366   0.030   6.859   6.491
   58       -0.032  -0.366   0.030   6.859   6.491
   59        0.032   0.366  -0.031  -6.860  -6.493
   60        0.032   0.366  -0.031  -6.860  -6.493
   61       -0.032  -0.366   0.031   6.856   6.489
   62       -0.032  -0.366   0.031   6.856   6.489
   63        0.032   0.366  -0.031  -6.858  -6.491
   64        0.032   0.366  -0.031  -6.858  -6.491
--------------------------------------------------
tot          0.061   0.674   2.447  -0.000   3.183
```

The whole job in r²SCAN+rVV10+U, with the crystal's run, took 338 minutes on a machine with 16 CPU cores. For each point the relaxation's driver returned the following. Its force is the largest on a free atom, after the crystal's are taken off.

| Point | Energy (eV) | Work added back (eV) | Largest force (eV/Å) | Surface energy (J/m²) | Expected further fall (J/m²) | Electronic cycles |
| --- | --- | --- | --- | --- | --- | --- |
| 1 | −1018.5390 | −0.0197 | 0.614 | 1.5176 | 0.0313 | 16 |

At the lowest point, γ = (E_slab + W − N e_crystal)/2A = (−1018.5390 + (−0.0197) − 64 × (−16.16062))/(2 × 82.99) = 0.09472 eV/Å², or 1.518 J/m². PET-OMat gave 1.466. The largest force on a held atom is 2.50 eV/Å. No step was taken in DFT, so this is its energy at PET-OMat's geometry, and a step is expected to gain 0.0313 J/m².

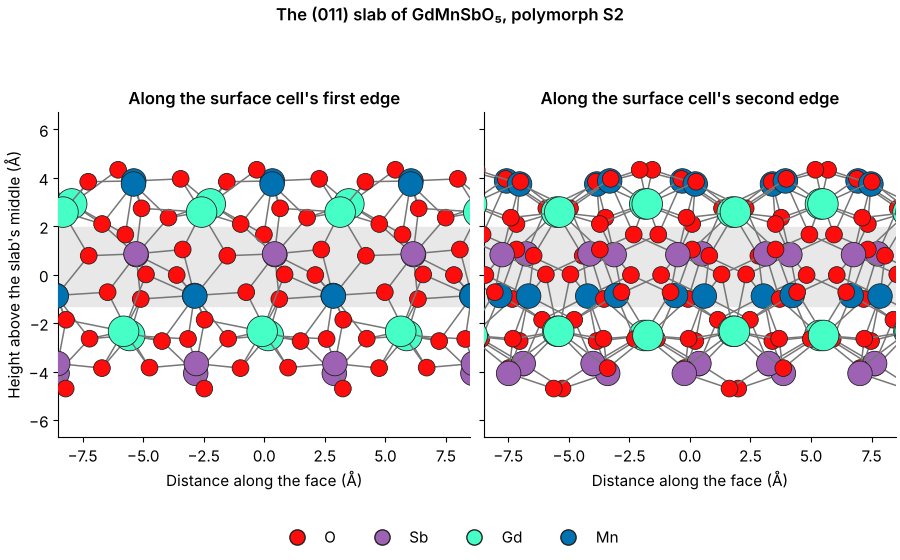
The (011) slab as PET-OMat relaxed it, seen edge on from two directions, with vacuum above and below. The grey band spans the atoms that were held where the crystal has them.

The crystal has a gap of 1.76 eV, but this slab has only 0.06 eV, from −0.931 to −0.870 eV. The vacuum levels of its two sides differ by 0.85 eV, so it is polar, and charge can cross it by an amount that depends on the thickness. PET-OMat has no long-range field and can't test that, so this γ is rough and has no error bar.

To test the mesh, the first point is run again on 4×3×1, with the crystal on 4×3×5. The crystal's energy and then the slab's:

```
  FREE ENERGIE OF THE ION-ELECTRON SYSTEM (eV)
  ---------------------------------------------------
  free  energy   TOTEN  =      -517.14094722 eV

  energy  without entropy=     -517.14094722  energy(sigma->0) =     -517.14094722

  FREE ENERGIE OF THE ION-ELECTRON SYSTEM (eV)
  ---------------------------------------------------
  free  energy   TOTEN  =     -1018.54093984 eV

  energy  without entropy=    -1018.53814072  energy(sigma->0) =    -1018.53954028
```

With −0.0203 eV of work added back, they give 1.5177 J/m² against 1.5176, a change of +0.0001.

Once relaxed it has O and Mn outermost on top and O below. The atom that moved most is Gd 61, by 0.83 Å. The atoms are numbered in the order of VASP's output. In the table x and y lie in the face and z is the height above the slab's middle, all in Å. The move is from the atom's place in the crystal, and a positive outward move is away from the middle. Neighbours are counted out to the bonds' cutoffs.

| Atom | x | y | z | Move | Outward | Neighbours in the crystal, as cut and relaxed |
| --- | --- | --- | --- | --- | --- | --- |
| O 1 | 5.620 | 8.804 | −4.699 | 0.330 | +0.035 | 4, 2, 2 |
| O 2 | 5.259 | 3.083 | −4.699 | 0.330 | +0.035 | 4, 2, 2 |
| O 3 | 4.010 | 6.542 | −3.834 | 0.429 | −0.057 | 3, 2, 3 |
| O 4 | 6.868 | 0.821 | −3.834 | 0.429 | −0.057 | 3, 2, 3 |
| O 5 | 3.397 | 10.300 | −3.855 | 0.392 | +0.220 | 4, 3, 3 |
| O 6 | 7.482 | 4.579 | −3.855 | 0.392 | +0.220 | 4, 3, 3 |
| O 7 | 2.268 | 8.132 | −2.652 | 0.405 | −0.368 | 4, 4, 3 |
| O 8 | 1.358 | 2.411 | −2.652 | 0.405 | −0.368 | 4, 4, 3 |
| O 9 | 3.850 | 1.337 | −2.738 | 0.198 | +0.125 | 4, 4, 4 |
| O 10 | 7.029 | 7.059 | −2.738 | 0.198 | +0.125 | 4, 4, 4 |
| O 11 | 3.571 | 4.069 | −2.640 | 0.289 | +0.266 | 4, 4, 4 |
| O 12 | 0.055 | 9.790 | −2.640 | 0.289 | +0.266 | 4, 4, 4 |
| O 13 | 4.776 | 8.819 | −1.858 | 0.183 | −0.111 | 4, 4, 4 |
| O 14 | 6.103 | 3.098 | −1.858 | 0.183 | −0.111 | 4, 4, 4 |
| O 15 | 3.549 | 6.181 | −1.002 | held |  | 4, 4, 4 |
| O 16 | 0.077 | 0.459 | −1.002 | held |  | 4, 4, 4 |
| O 17 | 2.825 | 10.536 | −0.721 | held |  | 3, 3, 3 |
| O 18 | 0.801 | 4.815 | −0.721 | held |  | 3, 3, 3 |
| O 19 | 1.190 | 7.666 | −0.012 | held |  | 4, 4, 3 |
| O 20 | 2.436 | 1.944 | −0.012 | held |  | 4, 4, 3 |
| O 21 | 5.947 | 6.398 | 0.012 | held |  | 4, 4, 4 |
| O 22 | 4.932 | 0.677 | 0.012 | held |  | 4, 4, 4 |
| O 23 | 4.427 | 4.034 | 0.785 | held |  | 3, 3, 3 |
| O 24 | 6.452 | 9.755 | 0.785 | held |  | 3, 3, 3 |
| O 25 | 7.160 | 2.191 | 1.042 | held |  | 4, 4, 3 |
| O 26 | 3.719 | 7.913 | 1.042 | held |  | 4, 4, 3 |
| O 27 | 2.321 | 5.545 | 1.657 | held |  | 4, 4, 4 |
| O 28 | 1.306 | 11.266 | 1.657 | held |  | 4, 4, 4 |
| O 29 | 3.718 | 10.307 | 2.094 | 0.034 | +0.030 | 4, 4, 4 |
| O 30 | 7.160 | 4.586 | 2.094 | 0.034 | +0.030 | 4, 4, 4 |
| O 31 | 3.486 | 1.605 | 2.356 | 0.098 | +0.053 | 4, 4, 4 |
| O 32 | 0.140 | 7.326 | 2.356 | 0.098 | +0.053 | 4, 4, 4 |
| O 33 | 4.950 | 6.214 | 2.741 | 0.144 | +0.033 | 4, 4, 4 |
| O 34 | 5.928 | 0.492 | 2.741 | 0.144 | +0.033 | 4, 4, 4 |
| O 35 | 3.882 | 4.012 | 3.839 | 0.452 | +0.164 | 4, 3, 3 |
| O 36 | −0.256 | 9.733 | 3.839 | 0.452 | +0.164 | 4, 3, 3 |
| O 37 | 3.271 | 7.829 | 3.958 | 0.527 | +0.002 | 3, 2, 3 |
| O 38 | 0.355 | 2.108 | 3.958 | 0.527 | +0.002 | 3, 2, 3 |
| O 39 | 1.551 | 5.248 | 4.332 | 0.490 | −0.332 | 4, 2, 3 |
| O 40 | 2.075 | 10.969 | 4.332 | 0.490 | −0.332 | 4, 2, 3 |
| Mn 41 | 6.658 | 8.415 | −0.881 | held |  | 6, 6, 6 |
| Mn 42 | 4.220 | 2.694 | −0.881 | held |  | 6, 6, 6 |
| Mn 43 | 0.594 | 2.681 | −0.856 | held |  | 6, 6, 6 |
| Mn 44 | 3.032 | 8.402 | −0.856 | held |  | 6, 6, 6 |
| Mn 45 | 7.033 | 5.881 | 3.746 | 0.394 | −0.051 | 6, 4, 4 |
| Mn 46 | 3.845 | 0.159 | 3.746 | 0.394 | −0.051 | 6, 4, 4 |
| Mn 47 | 0.313 | 0.172 | 3.871 | 0.298 | +0.051 | 6, 5, 5 |
| Mn 48 | 3.313 | 5.893 | 3.871 | 0.298 | +0.051 | 6, 5, 5 |
| Sb 49 | 0.232 | 8.450 | −4.073 | 0.351 | +0.226 | 6, 4, 3 |
| Sb 50 | 3.394 | 2.729 | −4.073 | 0.351 | +0.226 | 6, 4, 3 |
| Sb 51 | 6.881 | 2.753 | −3.666 | 0.208 | −0.150 | 6, 5, 5 |
| Sb 52 | 3.998 | 8.475 | −3.666 | 0.208 | −0.150 | 6, 5, 5 |
| Sb 53 | 0.500 | 5.999 | 0.830 | held |  | 6, 6, 6 |
| Sb 54 | 3.127 | 0.278 | 0.830 | held |  | 6, 6, 6 |
| Sb 55 | 6.753 | 0.262 | 0.861 | held |  | 6, 6, 6 |
| Sb 56 | 4.126 | 5.983 | 0.861 | held |  | 6, 6, 6 |
| Gd 57 | 1.735 | 11.444 | −2.508 | 0.134 | −0.059 | 7, 6, 7 |
| Gd 58 | 1.891 | 5.723 | −2.508 | 0.134 | −0.059 | 7, 6, 7 |
| Gd 59 | 5.415 | 11.194 | −2.335 | 0.210 | +0.165 | 7, 7, 7 |
| Gd 60 | 5.463 | 5.472 | −2.335 | 0.210 | +0.165 | 7, 7, 7 |
| Gd 61 | 1.762 | 9.051 | 2.923 | 0.829 | +0.813 | 7, 7, 6 |
| Gd 62 | 1.864 | 3.330 | 2.923 | 0.829 | +0.813 | 7, 7, 6 |
| Gd 63 | 5.375 | 8.692 | 2.586 | 0.111 | +0.079 | 7, 6, 7 |
| Gd 64 | 5.504 | 2.971 | 2.586 | 0.111 | +0.079 | 7, 6, 7 |

These are the cut slab's bonds that have an atom within 2 Å of the outermost ones, with the same pairs of atoms after relaxing.

| Bond | Count | Mean and range as cut (Å) | Relaxed (Å) |
| --- | --- | --- | --- |
| Gd–O | 36 | 2.397 (2.30 to 2.52) | 2.492 (2.20 to 3.30) |
| Mn–O | 20 | 2.195 (2.08 to 2.32) | 2.108 (1.93 to 2.45) |
| Sb–O | 22 | 2.000 (1.96 to 2.05) | 2.039 (1.93 to 2.50) |

No surface stress is taken from this slab, since a held atom is under more than 0.5 eV/Å or has lost a neighbour.

## What the slabs give

| Face | DFT (J/m²) | PET-OMat (J/m²) | Ratio | 2γ in DFT (meV/Å²) |
| --- | --- | --- | --- | --- |
| (011) | 1.518 | 1.466 | 1.04 | 189.4 |

The least work that parts the crystal along (011) is that of making two faces, 2γ = 3.035 J/m², or less once the slab is fully relaxed.

## Result

The one face calculated in r²SCAN+rVV10+U, (011), has roughly 1.52 J/m², with O and Mn outermost on top and O below. Its cut breaks 6 Sb–O bonds, 4 Gd–O bonds and 6 Mn–O bonds in each surface cell. Making two such faces takes at most 2γ = 3.04 J/m², or 189 meV/Å². PET-OMat gives 1.47 for it. In PET-OMat the 10 faces run from 1.42 to 1.66 J/m².

By PET-OMat's energies the equilibrium crystal has the most area on (111) (31% of its area), (011) (15%) and (102) (15%), with a mean of 1.46 J/m².

## Limits

The faces are clean, in vacuum and at 0 K, and have the crystal's own composition. A rearrangement that one shake missed, a reconstruction in a larger cell, another termination or adsorbed molecules could lower them. The relaxation of (011) ended with forces of up to 0.61 eV/Å. Its next step was expected to gain 0.031 J/m², and later ones could gain more. (011) has one DFT point, at PET-OMat's geometry. The two sides of (011) differ, so its energy is their mean. In the (011) slab 2 moments ended over 0.7 μB from the crystal's. (101) has no DFT value, since its run didn't finish. (201) has no DFT value, since its run didn't finish. PET-OMat's lowest face, (201), has no DFT value, so the lowest in DFT may not be the lowest. The (011) slab is polar and has lost the crystal's gap, so its γ may change with the thickness, and a real face would probably reconstruct or take up ions.
